# Polymorphs under pressure: ZnCr2CuI2Br8, polymorph F2

DFT here is VASP in r²SCAN+rVV10.

The nominal charges in ZnCr2CuI2Br8 are Zn +2, Cr +3, Cu +2, I -1 and Br -1.

## The polymorphs of ZnCr2CuI2Br8 under pressure

Pressure favours the denser polymorph, since its free energy rises at a rate equal to its volume. All are counted from F2, which has the lowest free energy at 300 K among those calculated in DFT, though it need not have the lowest static energy. To first order, one that lies ΔF above it and differs in volume by ΔV overtakes it at P = −ΔF/ΔV, where one GPa times one Å³ is 6.2415 meV. The static energy ΔE gives a second estimate, without vibrations or the orderings' entropy.

No new runs are needed for this. A static energy is that of the polymorph's lowest state, as it was relaxed for the ranking in r²SCAN+rVV10 without a U and with spins started parallel, with no spin–orbit coupling, and a volume is the mean over its states by their shares at 300 K. The free energies are those of the polymorphs' ranking, which adds the learned potential's harmonic vibrations and the orderings' entropy to DFT's energies. A relaxation settles a volume only roughly, so a ΔV within a chosen 0.5%, here 0.143 Å³/atom, is taken to leave the crossing unresolved.

| polymorph | volume (Å³/atom) | ΔV (Å³/atom) | ΔF at 300 K (meV/atom) | static ΔE (meV/atom) | crossing at 300 K (GPa) | static crossing (GPa) |
| --- | --- | --- | --- | --- | --- | --- |
| F2 | 28.571 | 0.000 | 0.00 | 0.00 | — | — |
| F1 | 28.258 | -0.313 | +1.30 | +4.31 | 0.67 | 2.21 |
| S230 | 28.197 | -0.374 | +2.41 | +2.51 | 1.03 | 1.08 |
| F3 | 27.474 | -1.097 | +2.91 | +3.82 | 0.43 | 0.56 |
| S24 | 27.328 | -1.243 | +8.37 | +6.84 | 1.08 | 0.88 |
| S313 | 28.481 | -0.090 | +8.68 | +9.13 | unresolved | unresolved |
| S1283 | 31.363 | +2.792 | +8.69 | +9.46 | none | none |
| S400 | 27.900 | -0.671 | +8.98 | +7.69 | 2.14 | 1.84 |
| S81 | 27.366 | -1.205 | +9.52 | +7.89 | 1.27 | 1.05 |
| S75 | 27.363 | -1.208 | +9.75 | +8.13 | 1.29 | 1.08 |
| S214 | 27.307 | -1.264 | +10.13 | +8.23 | 1.28 | 1.04 |
| S220 | 27.157 | -1.414 | +10.62 | +9.29 | 1.20 | 1.05 |

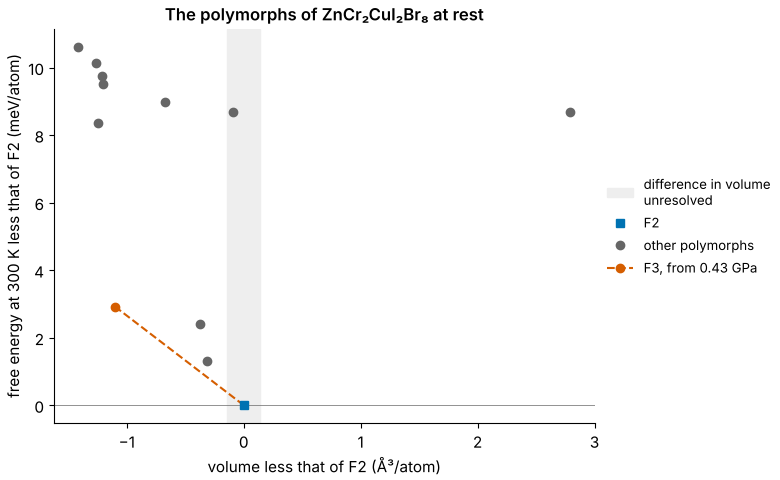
Each polymorph's free energy at 300 K against its static volume, both counted from those of F2. Pressure favours the points to the left. A dashed line leads to each polymorph that takes over, and its steepness is proportional to the pressure at which it does.

First order neglects that two polymorphs may compress differently, so it holds only at a pressure that is small beside the bulk modulus. That of F2's main ordering is 17.5 GPa, and the order is followed to a fifth of it, 3.5 GPa. At 300 K, F3 takes over from F2 at 2.91/(1.097 × 6.2415) = 0.43 GPa. Moving their difference in volume by 0.143 either way makes that 0.38 to 0.49 GPa, and each meV per atom of error in their free energies moves it by 0.15 GPa. Allowing for a volume that is up to 0.143 Å³/atom smaller than calculated, S24 and S220 might overtake F3 below 3.5 GPa.

### How far to trust it

The thermal terms are the learned potential's and harmonic, which is poor for a polymorph with soft modes, and nothing here measures their error. The volumes are static ones at rest, so thermal expansion is left out. Only polymorphs that were calculated in DFT are compared, so a denser one that is high at rest would be missed, and so would decomposition into other compounds. The first-order comparison has no U, whose effect on that order wasn't calculated.
